# Isotope shifts of the vibrations: Y2V4Cu3O16, polymorph S4

The nominal charges in Y2V4Cu3O16 are Y +3, V +5, Cu +2 and O -2.

The modes are from r²SCAN+rVV10 with a Hubbard U of 3.47 eV on Cu, in our DFT code. The log of the vibrations tells of the spins and the U.

Changing an isotope changes the masses and leaves the force constants alone, so the shifts show which atoms each line belongs to. The dynamical matrix was built again from the force constants that were calculated for the vibrations at Γ, with each of the elements below in turn given another mass, and modes were paired by the overlap of their eigenvectors. A star marks a pair whose squared overlap is under 0.7, where the new mass mixes neighbouring modes and the shift means little. The masses are physical constants.

| Element | Usual mass (amu) | Substituted mass (amu) |
| --- | --- | --- |
| O | 15.999 | 17.999 |
| Cu | 63.546 | 64.928 |

| cm⁻¹ | Symmetry | O's share (%), and shift with ¹⁸O (cm⁻¹) | Cu's share (%), and shift with ⁶⁵Cu (cm⁻¹) |
| --- | --- | --- | --- |
| 68.4 | A | 14, -0.61 | 73, -0.54 |
| 95.8 | A | 33, -2.02 | 49, -0.52 |
| 105.2 | A | 23, -1.51 | 41, -0.47 |
| 109.0 | A | 37, -2.42 | 32, -0.37 |
| 113.7 | A | 24, -1.71 | 55, -0.68 |
| 127.3 | A | 37, -2.90 | 38, -0.52 |
| 133.1 | A | 56, -4.54 | 26, -0.39 |
| 140.0 | A | 33, -3.18 | 27, -0.41 |
| 143.0 | A | 39, -3.23 | 15, -0.25 |
| 148.7 | A | 26, -2.40 | 35, -0.54 |
| 153.9 | A | 38, -3.40 | 32, -0.52 |
| 163.8 | A | 43, -4.09 | 15, -0.26 |
| 167.0 | A | 29, -2.95 | 25, -0.45 |
| 173.4 | A | 23, -2.44 | 13, -0.24 |
| 183.2 | A | 39, -4.29 | 20, -0.40 |
| 188.3 | A | 38, -4.32 | 17, -0.32 |
| 195.9 | A | 53, -6.09 | 11, -0.22 |
| 199.0 | A | 49, -5.84 | 18, -0.40 |
| 208.2 | A | 71, -8.41 | 7, -0.15 |
| 213.1 | A | 34, -5.08 | 8, -0.19 |
| 215.9 | A | 47, -6.22 | 27, -0.63 |
| 219.6 | A | 57, -7.03 | 7, -0.17 |
| 226.0 | A | 45, -5.20* | 9, -0.21 |
| 227.6 | A | 62, -8.61* | 7, -0.16 |
| 241.6 | A | 48, -6.90 | 16, -0.41 |
| 248.9 | A | 58, -8.29 | 8, -0.21 |
| 262.7 | A | 74, -11.04 | 8, -0.22 |
| 264.4 | A | 64, -9.83 | 9, -0.25 |
| 268.3 | A | 54, -8.72 | 2, -0.07 |
| 279.9 | A | 68, -11.27 | 12, -0.37 |
| 281.9 | A | 70, -11.00 | 9, -0.26 |
| 285.3 | A | 74, -12.09 | 12, -0.36 |
| 292.4 | A | 67, -11.22 | 14, -0.43 |
| 303.7 | A | 67, -11.93 | 12, -0.39 |
| 309.7 | A | 74, -13.11 | 8, -0.26 |
| 312.5 | A | 80, -14.03 | 3, -0.10 |
| 332.8 | A | 74, -14.06 | 9, -0.31 |
| 337.5 | A | 72, -14.17 | 13, -0.45 |
| 352.1 | A | 89, -17.69 | 2, -0.08 |
| 359.6 | A | 83, -16.97 | 6, -0.22 |
| 366.8 | A | 89, -18.52 | 1, -0.05 |
| 369.6 | A | 92, -19.25 | 2, -0.09 |
| 385.3 | A | 86, -18.95 | 5, -0.21 |
| 390.7 | A | 91, -20.15 | 3, -0.11 |
| 409.6 | A | 91, -21.23 | 4, -0.18 |
| 414.7 | A | 93, -22.03 | 1, -0.03 |
| 418.0 | A | 88, -20.98 | 5, -0.23 |
| 430.8 | A | 87, -21.47 | 5, -0.22 |
| 435.6 | A | 92, -22.79 | 2, -0.10 |
| 446.5 | A | 90, -22.99 | 2, -0.09 |
| 466.8 | A | 82, -21.72 | 7, -0.36 |
| 481.9 | A | 91, -25.13 | 7, -0.36 |
| 490.2 | A | 85, -23.38 | 9, -0.46 |
| 524.5 | A | 90, -27.04 | 6, -0.35 |
| 547.8 | A | 87, -26.93 | 11, -0.63 |
| 566.5 | A | 90, -29.00 | 8, -0.47 |
| 717.9 | A | 70, -28.53 | 0, -0.01 |
| 720.1 | A | 67, -27.24 | 0, -0.03 |
| 734.1 | A | 65, -26.79 | 0, -0.01 |
| 745.7 | A | 67, -28.39 | 0, -0.01 |
| 747.8 | A | 67, -28.30 | 0, 0.00 |
| 763.8 | A | 67, -29.41 | 0, -0.01 |
| 769.6 | A | 68, -29.16 | 0, -0.02 |
| 780.3 | A | 78, -35.23 | 0, -0.03 |
| 784.1 | A | 70, -30.90 | 0, -0.01 |
| 806.4 | A | 87, -40.63 | 0, -0.01 |
| 812.0 | A | 76, -35.77 | 0, -0.02 |
| 832.5 | A | 87, -39.98 | 0, -0.03 |
| 849.0 | A | 95, -45.46 | 0, -0.02 |
| 864.1 | A | 95, -46.51 | 0, 0.00 |
| 913.0 | A | 76, -38.99 | 0, -0.03 |
| 958.8 | A | 81, -43.49 | 0, -0.04 |

For a small change of mass, or a mode that the element dominates, and unless the mode mixes with a near one of its own symmetry, a shift is close to ω[√(1 − s(1 − m/m′)) − 1], where m and m′ are the two masses and s is the element's share of the kinetic energy. That is exact for a diatomic molecule, and for any mode to first order in the change of mass. For the mode at 864 cm⁻¹ (A) with ¹⁸O that is 864.1 × [√(1 − 0.952 × 0.1111) − 1] = -46.97 cm⁻¹, against -46.51 from the whole matrix. The shifts are harmonic, and leave out the change of volume and the disorder of a mixture of isotopes.

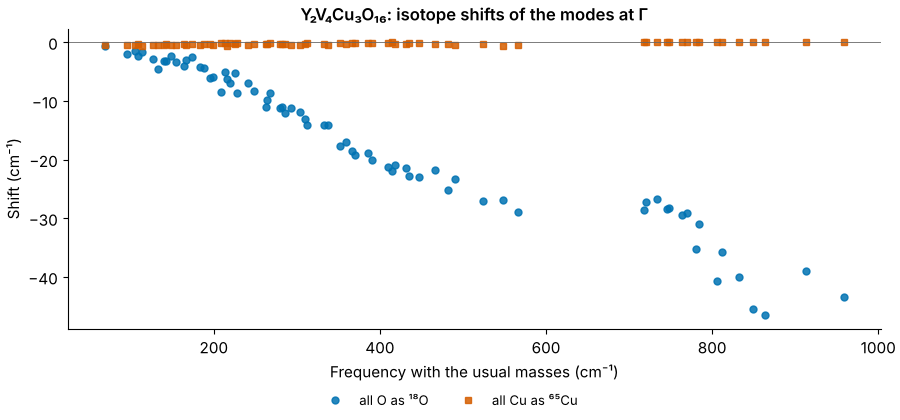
How far each real mode at Γ of polymorph S4 of Y2V4Cu3O16 moves when all atoms of one element are given another isotope's mass.
